# Thermoelectric transport: Sc2SnI8, polymorph F1

The bands are VASP's, in r²SCAN, with a Hubbard U where the polymorph has one.

The nominal charges in Sc2SnI8 are Sc +3, Sn +2 and I -1.

## Thermoelectric transport in Sc2SnI8 (F1)

The values are those of state F1-1, which stands for the polymorph. The bands, and any rates of scattering, are those of the calculation of the carriers.

### From the bands alone

The Seebeck coefficient S is the mean entropy that a carrier takes with it, over its charge. It depends on how the time between collisions changes with energy, and not on its size, so with few carriers, all of one kind, the bands nearly settle it. Rigid bands are filled to each doping. Two simple models show how much it hangs on the scattering: one time for all carriers, and a rate in proportion to the density of states, as sound waves give. σ/τ is the conductivity for each second of that one time. A mean S is tr(σS)/tr σ, in which each direction counts by its conductivity, so off-diagonal terms can put it outside the three entries shown. The second model's rate can turn the sign of S, which is that model's doing and no prediction. Where heat excites about as many carriers as the doping gives, electrons and holes cancel in S, which then hangs on the gap and on the ratio of their times.

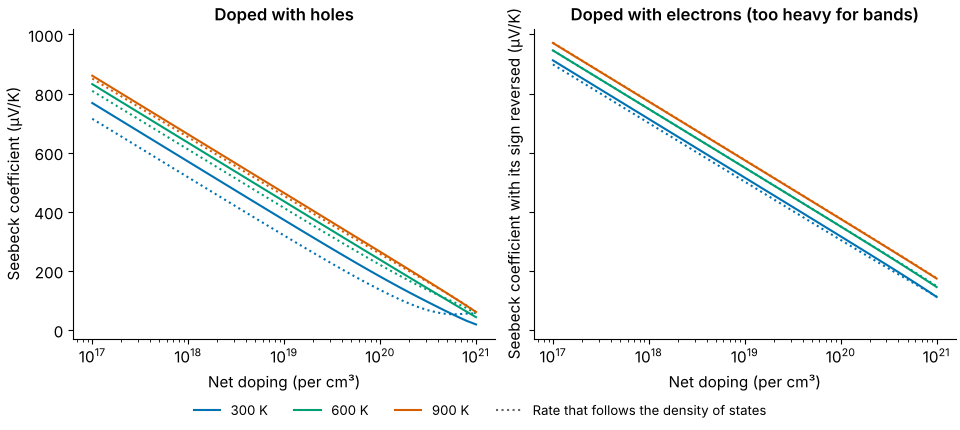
The Seebeck coefficient of Sc2SnI8 (F1) from its bands alone, for grains side by side. Solid lines give every carrier the same time between collisions, and dotted ones a rate of scattering in proportion to the density of states. Where the carriers are too heavy for bands, the values are only formal.

With holes, BoltzTraP2's sums give the following, with S in μV/K:

| T (K) | Net doping per cm³ | Fermi level into the band (eV) | S xx | S yy | S zz | Mean S | Mean S in the second model | σ/τ (S/(m s)) |
| --- | --- | --- | --- | --- | --- | --- | --- | --- |
| 300 | 10¹⁷ | −0.173 | +803 | +755 | +747 | +768 | +715 | 1.95×10¹⁵ |
| 300 | 3×10¹⁷ | −0.144 | +709 | +661 | +653 | +673 | +620 | 5.84×10¹⁵ |
| 300 | 10¹⁸ | −0.113 | +605 | +557 | +549 | +570 | +516 | 1.95×10¹⁶ |
| 300 | 3×10¹⁸ | −0.085 | +510 | +463 | +454 | +475 | +422 | 5.83×10¹⁶ |
| 300 | 10¹⁹ | −0.053 | +408 | +359 | +351 | +372 | +320 | 1.93×10¹⁷ |
| 300 | 3×10¹⁹ | −0.022 | +315 | +266 | +256 | +279 | +229 | 5.68×10¹⁷ |
| 300 | 10²⁰ | +0.015 | +219 | +168 | +154 | +181 | +136 | 1.77×10¹⁸ |
| 300 | 3×10²⁰ | +0.061 | +138 | +83 | +58 | +98 | +69 | 4.44×10¹⁸ |
| 300 | 10²¹ | +0.150 | +49 | −8 | −104 | +19 | +56 | 8.47×10¹⁸ |
| 600 | 10¹⁷ | −0.403 | +870 | +818 | +788 | +832 | +809 | 1.33×10¹⁵ |
| 600 | 3×10¹⁷ | −0.346 | +776 | +723 | +694 | +737 | +714 | 4.00×10¹⁵ |
| 600 | 10¹⁸ | −0.284 | +672 | +620 | +590 | +633 | +611 | 1.33×10¹⁶ |
| 600 | 3×10¹⁸ | −0.227 | +577 | +525 | +495 | +539 | +516 | 3.99×10¹⁶ |
| 600 | 10¹⁹ | −0.164 | +473 | +421 | +391 | +435 | +413 | 1.32×10¹⁷ |
| 600 | 3×10¹⁹ | −0.106 | +379 | +327 | +296 | +341 | +319 | 3.92×10¹⁷ |
| 600 | 10²⁰ | −0.039 | +275 | +224 | +189 | +238 | +220 | 1.25×10¹⁸ |
| 600 | 3×10²⁰ | +0.032 | +180 | +130 | +85 | +144 | +138 | 3.33×10¹⁸ |
| 600 | 10²¹ | +0.149 | +64 | +43 | −65 | +43 | +55 | 7.48×10¹⁸ |
| 900 | 10¹⁷ | −0.650 | +888 | +858 | +810 | +860 | +851 | 1.01×10¹⁵ |
| 900 | 3×10¹⁷ | −0.564 | +793 | +763 | +715 | +766 | +756 | 3.02×10¹⁵ |
| 900 | 10¹⁸ | −0.471 | +689 | +660 | +612 | +662 | +652 | 1.00×10¹⁶ |
| 900 | 3×10¹⁸ | −0.386 | +595 | +565 | +517 | +567 | +558 | 3.01×10¹⁶ |
| 900 | 10¹⁹ | −0.292 | +491 | +461 | +413 | +464 | +454 | 1.00×10¹⁷ |
| 900 | 3×10¹⁹ | −0.205 | +396 | +367 | +318 | +369 | +360 | 2.97×10¹⁷ |
| 900 | 10²⁰ | −0.107 | +291 | +264 | +211 | +265 | +257 | 9.59×10¹⁷ |
| 900 | 3×10²⁰ | −0.009 | +193 | +172 | +108 | +169 | +166 | 2.62×10¹⁸ |
| 900 | 10²¹ | +0.134 | +72 | +88 | −25 | +61 | +61 | 6.26×10¹⁸ |

With four different tenths of the k-points left out of the fit, the mean S at 300 K and 10¹⁹ holes per cm³ is +371.8, +372.2, +371.8 and +371.9.

With electrons, which are too heavy for band transport, so that these are formal values, BoltzTraP2's sums give the following, with S in μV/K:

| T (K) | Net doping per cm³ | Fermi level into the band (eV) | S xx | S yy | S zz | Mean S | Mean S in the second model | σ/τ (S/(m s)) |
| --- | --- | --- | --- | --- | --- | --- | --- | --- |
| 300 | 10¹⁷ | −0.230 | −904 | −914 | −945 | −912 | −899 | 2.88×10¹⁴ |
| 300 | 3×10¹⁷ | −0.201 | −809 | −819 | −850 | −818 | −804 | 8.65×10¹⁴ |
| 300 | 10¹⁸ | −0.170 | −706 | −716 | −746 | −714 | −700 | 2.88×10¹⁵ |
| 300 | 3×10¹⁸ | −0.142 | −611 | −621 | −652 | −619 | −606 | 8.65×10¹⁵ |
| 300 | 10¹⁹ | −0.111 | −507 | −517 | −548 | −516 | −502 | 2.88×10¹⁶ |
| 300 | 3×10¹⁹ | −0.082 | −412 | −422 | −453 | −421 | −407 | 8.60×10¹⁶ |
| 300 | 10²⁰ | −0.050 | −308 | −318 | −348 | −317 | −305 | 2.83×10¹⁷ |
| 300 | 3×10²⁰ | −0.019 | −213 | −223 | −251 | −221 | −212 | 8.15×10¹⁷ |
| 300 | 10²¹ | +0.023 | −104 | −114 | −140 | −112 | −113 | 2.34×10¹⁸ |
| 600 | 10¹⁷ | −0.501 | −936 | −948 | −977 | −946 | −946 | 1.79×10¹⁴ |
| 600 | 3×10¹⁷ | −0.445 | −841 | −853 | −882 | −851 | −852 | 5.37×10¹⁴ |
| 600 | 10¹⁸ | −0.382 | −737 | −750 | −779 | −748 | −748 | 1.79×10¹⁵ |
| 600 | 3×10¹⁸ | −0.326 | −643 | −655 | −684 | −653 | −653 | 5.37×10¹⁵ |
| 600 | 10¹⁹ | −0.263 | −539 | −551 | −580 | −549 | −549 | 1.79×10¹⁶ |
| 600 | 3×10¹⁹ | −0.206 | −444 | −456 | −485 | −454 | −455 | 5.35×10¹⁶ |
| 600 | 10²⁰ | −0.143 | −340 | −352 | −381 | −350 | −351 | 1.76×10¹⁷ |
| 600 | 3×10²⁰ | −0.083 | −243 | −256 | −285 | −254 | −255 | 5.11×10¹⁷ |
| 600 | 10²¹ | −0.010 | −133 | −148 | −178 | −145 | −149 | 1.50×10¹⁸ |
| 900 | 10¹⁷ | −0.786 | −959 | −970 | −1005 | −971 | −972 | 1.26×10¹⁴ |
| 900 | 3×10¹⁷ | −0.701 | −864 | −875 | −910 | −877 | −877 | 3.77×10¹⁴ |
| 900 | 10¹⁸ | −0.607 | −761 | −772 | −806 | −773 | −774 | 1.26×10¹⁵ |
| 900 | 3×10¹⁸ | −0.522 | −666 | −677 | −711 | −678 | −679 | 3.77×10¹⁵ |
| 900 | 10¹⁹ | −0.429 | −562 | −573 | −608 | −574 | −575 | 1.26×10¹⁶ |
| 900 | 3×10¹⁹ | −0.343 | −467 | −478 | −513 | −480 | −480 | 3.76×10¹⁶ |
| 900 | 10²⁰ | −0.249 | −363 | −374 | −409 | −376 | −376 | 1.24×10¹⁷ |
| 900 | 3×10²⁰ | −0.161 | −268 | −279 | −314 | −280 | −281 | 3.61×10¹⁷ |
| 900 | 10²¹ | −0.057 | −160 | −172 | −209 | −174 | −175 | 1.08×10¹⁸ |

With four different tenths of the k-points left out of the fit, the mean S at 300 K and 10¹⁹ electrons per cm³ is −515.1, −517.8, −515.3 and −516.0.

### With calculated scattering

The power factor S²σ needs the time between collisions, which the calculation of the mobility gave state by state. The figure of merit is zT = S²σT/(κₑ + κₗ), where κₑ is the heat that the carriers conduct and κₗ the lattice's. The means are for grains side by side, which is the most that a polycrystal can conduct. In their Seebeck coefficient each direction counts by its conductivity, whereas AMSET's printout, shown with the mobility, has the plain mean. By convention here, the highest power factor is sought only where the Seebeck coefficient is at least 100 μV/K in size, and the highest zT at any doping. L = κₑ/σT is the Lorenz number, which tends to π²k²/3e² in a metal. The lattice's conductivity is the polymorph's mean from its phonons in the learned potential, with that calculation's limits, which grow when it is hot: 0.57 W/(m K) at 300 K, 0.36 W/(m K) at 600 K and 0.30 W/(m K) at 900 K.

With holes at 300 K, the tensors that AMSET returned give:

| Holes per cm³ | σ (S/cm) | S (μV/K) | S²σ (μW/(cm K²)) | κₑ (W/(m K)) | L (10⁻⁸ V²/K²) | zT |
| --- | --- | --- | --- | --- | --- | --- |
| 3×10¹⁷ | 0.194 | +644 | 0.0806 | 7.37×10⁻⁵ | 1.26 | 0.0043 |
| 10¹⁸ | 0.622 | +543 | 0.184 | 2.38×10⁻⁴ | 1.27 | 0.0097 |
| 3×10¹⁸ | 1.78 | +451 | 0.362 | 6.87×10⁻⁴ | 1.29 | 0.019 |
| 10¹⁹ | 5.54 | +350 | 0.680 | 0.00219 | 1.32 | 0.036 |
| 3×10¹⁹ | 15.4 | +259 | 1.03 | 0.00627 | 1.36 | 0.054 |
| 10²⁰ | 43.4 | +166 | 1.20 | 0.0189 | 1.45 | 0.061 |
| 3×10²⁰ | 94.8 | +99 | 0.925 | 0.0462 | 1.62 | 0.045 |
| 10²¹ | 197 | +57 | 0.632 | 0.0981 | 1.66 | 0.029 |

The power factor peaks, between those rows, at 1.20 μW/(cm K²), with 8.8×10¹⁹ holes per cm³ and S = +175 μV/K. The coarser mesh gives 1.24. The figure of merit peaks, between those rows, at 0.0619, with 7.7×10¹⁹ holes per cm³ and S = +185 μV/K. The coarser mesh gives 0.0637. The best row has zT = 1.20×10⁻⁴ W/(m K²) × 300 K / (0.0189 + 0.566) W/(m K) = 0.061.

With holes at 600 K, the tensors that AMSET returned give:

| Holes per cm³ | σ (S/cm) | S (μV/K) | S²σ (μW/(cm K²)) | κₑ (W/(m K)) | L (10⁻⁸ V²/K²) | zT |
| --- | --- | --- | --- | --- | --- | --- |
| 3×10¹⁷ | 0.0585 | +737 | 0.0318 | 3.13×10⁻⁵ | 0.89 | 0.0053 |
| 10¹⁸ | 0.192 | +635 | 0.0774 | 1.03×10⁻⁴ | 0.89 | 0.013 |
| 3×10¹⁸ | 0.564 | +541 | 0.165 | 3.01×10⁻⁴ | 0.89 | 0.027 |
| 10¹⁹ | 1.81 | +439 | 0.350 | 9.73×10⁻⁴ | 0.89 | 0.058 |
| 3×10¹⁹ | 5.20 | +346 | 0.624 | 0.00282 | 0.90 | 0.10 |
| 10²⁰ | 16.0 | +246 | 0.966 | 0.00886 | 0.92 | 0.16 |
| 3×10²⁰ | 41.7 | +158 | 1.04 | 0.0237 | 0.95 | 0.16 |
| 10²¹ | 100 | +59 | 0.346 | 0.0566 | 0.94 | 0.049 |

The power factor peaks, between those rows, at 1.08 μW/(cm K²), with 2.1×10²⁰ holes per cm³ and S = +186 μV/K. The coarser mesh gives 1.07. The figure of merit peaks, between those rows, at 0.170, with 2.0×10²⁰ holes per cm³ and S = +191 μV/K. The coarser mesh gives 0.169. The best row has zT = 1.04×10⁻⁴ W/(m K²) × 600 K / (0.0237 + 0.363) W/(m K) = 0.16.

With holes at 900 K, the tensors that AMSET returned give:

| Holes per cm³ | σ (S/cm) | S (μV/K) | S²σ (μW/(cm K²)) | κₑ (W/(m K)) | L (10⁻⁸ V²/K²) | zT |
| --- | --- | --- | --- | --- | --- | --- |
| 3×10¹⁷ | 0.0295 | +771 | 0.0176 | 1.63×10⁻⁵ | 0.61 | 0.0053 |
| 10¹⁸ | 0.0974 | +668 | 0.0435 | 5.34×10⁻⁵ | 0.61 | 0.013 |
| 3×10¹⁸ | 0.288 | +574 | 0.0950 | 1.58×10⁻⁴ | 0.61 | 0.029 |
| 10¹⁹ | 0.937 | +471 | 0.208 | 5.11×10⁻⁴ | 0.61 | 0.062 |
| 3×10¹⁹ | 2.72 | +377 | 0.387 | 0.00148 | 0.61 | 0.12 |
| 10²⁰ | 8.54 | +274 | 0.642 | 0.00471 | 0.61 | 0.19 |
| 3×10²⁰ | 23.1 | +179 | 0.743 | 0.0131 | 0.63 | 0.21 |
| 10²¹ | 56.7 | +67 | 0.256 | 0.0355 | 0.70 | 0.069 |

The power factor peaks, between those rows, at 0.758 μW/(cm K²), with 2.4×10²⁰ holes per cm³ and S = +198 μV/K. The coarser mesh gives 0.751. The figure of merit peaks, between those rows, at 0.220, with 2.3×10²⁰ holes per cm³ and S = +204 μV/K. The coarser mesh gives 0.218. The best row has zT = 7.43×10⁻⁵ W/(m K²) × 900 K / (0.0131 + 0.300) W/(m K) = 0.21.

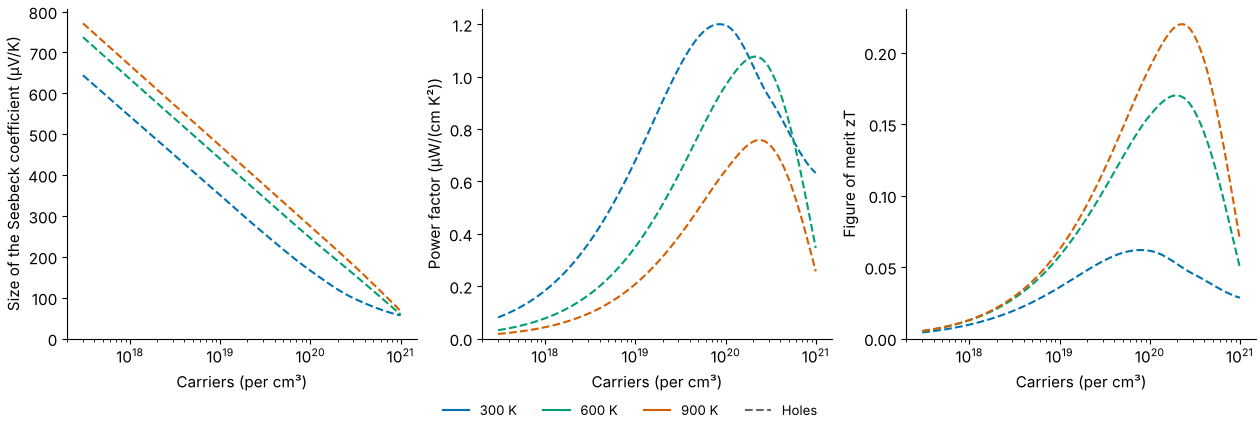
The Seebeck coefficient, power factor and figure of merit of Sc2SnI8 (F1) against doping, for grains side by side, with calculated scattering rates. Each curve ends at 10²¹ per cm³, or sooner where the Fermi level lies too deep in the band for these sums. The free path is too short for the Boltzmann equation for holes at 600 and 900 K.

### Limits

The error bar on a Seebeck coefficient from the bands alone is its largest change when a tenth of the k-points is left out of the fit. An error bar on a value with calculated scattering is its change on a coarser mesh. That covers the sampling alone, and not the functional or the model. The holes' coupling to polar phonons is α = 2.4, and AMSET's rates are only of the first order in it, so their mobility from the Boltzmann equation is rough. Along (0.00, 0.92, 0.39) the holes' mass is over 3, so their motion that way would be by hopping, and band transport's values along it aren't to be believed. At 600 and 900 K the holes' free path is no more than an atomic spacing, so the Boltzmann equation fails there, with all that rests on it. Two of the electrons' bands meet within 0.1 eV of the edge. The series rounds such a crossing, which can move the mass by more than its error bar. Spin–orbit coupling is left out of F1-1, though heavy elements make up much of a band edge in the run that relaxed the cell, so that side's mass is uncertain. No power factor is given for electrons. The electrons' conductivity mass is over 3 electron masses, so they would go only about an atomic spacing between collisions, and band transport doesn't describe them. The electrons are so heavy that they may hop, and the Seebeck coefficient of a band then doesn't apply. The error bar on zT also has that of the lattice's conductivity, 20% at 300 K and taken as the same share when hot, added in quadrature. A power factor is only as good as the mobility, whose limits it shares, and so is zT. The bands are taken as rigid, and as they are at 0 K. Whether the crystal can be doped so far, or survives these temperatures, isn't decided here.
